# Polymorphs under pressure: Na13Li5Cu4Ag2Cl24, polymorph F3

DFT here is VASP in r²SCAN+rVV10.

The nominal charges in Na13Li5Cu4Ag2Cl24 are Na +1, Li +1, Cu +1, Ag +1 and Cl -1.

## The polymorphs of Na13Li5Cu4Ag2Cl24 under pressure

Pressure favours the denser polymorph, since its free energy rises at a rate equal to its volume. All are counted from F3, which has the lowest free energy at 300 K among those calculated in DFT, though it need not have the lowest static energy. To first order, one that lies ΔF above it and differs in volume by ΔV overtakes it at P = −ΔF/ΔV, where one GPa times one Å³ is 6.2415 meV. The static energy ΔE gives a second estimate, without vibrations or the orderings' entropy.

No new runs are needed for this. A static energy is that of the polymorph's lowest state, as it was relaxed for the ranking in r²SCAN+rVV10, with no spin–orbit coupling, and a volume is the mean over its states by their shares at 300 K. The free energies are those of the polymorphs' ranking, which adds the learned potential's harmonic vibrations and the orderings' entropy to DFT's energies. A relaxation settles a volume only roughly, so a ΔV within a chosen 0.5%, here 0.1 Å³/atom, is taken to leave the crossing unresolved.

| polymorph | volume (Å³/atom) | ΔV (Å³/atom) | ΔF at 300 K (meV/atom) | static ΔE (meV/atom) | crossing at 300 K (GPa) | static crossing (GPa) |
| --- | --- | --- | --- | --- | --- | --- |
| F3 | 20.091 | 0.000 | 0.00 | 0.00 | — | — |
| F1 | 20.263 | +0.172 | +0.21 | -2.40 | none | already lower |
| S4220 | 20.167 | +0.076 | +12.24 | +8.12 | unresolved | unresolved |
| S2805 | 20.243 | +0.152 | +13.06 | +8.46 | none | none |

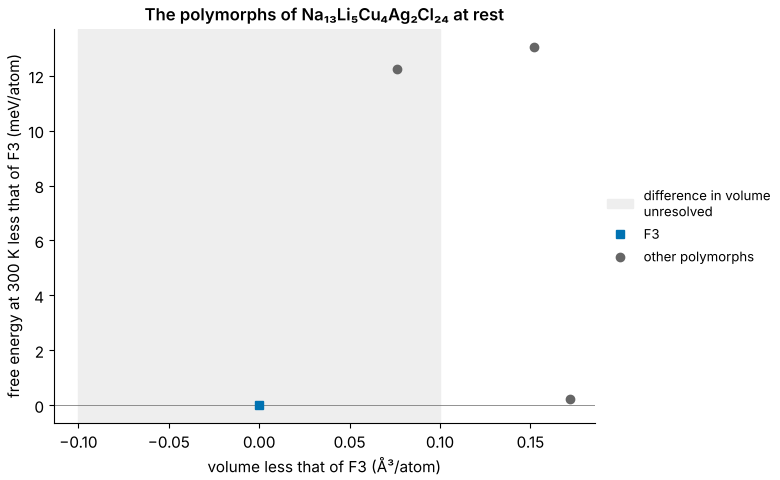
Each polymorph's free energy at 300 K against its static volume, both counted from those of F3. Pressure favours the points to the left.

First order neglects that two polymorphs may compress differently, so it holds only at a pressure that is small beside the bulk modulus. That of F3 is 31.1 GPa, and the order is followed to a fifth of it, 6.2 GPa. No polymorph that is more than 0.5% denser overtakes F3 at 300 K up to 6.2 GPa.

### How far to trust it

The thermal terms are the learned potential's and harmonic, which is poor for a polymorph with soft modes, and nothing here measures their error. The volumes are static ones at rest, so thermal expansion is left out. Only polymorphs that were calculated in DFT are compared, so a denser one that is high at rest would be missed, and so would decomposition into other compounds.
